# Raman spectrum: RbCu2BO3, polymorph S3

The nominal charges in RbCu2BO3 are Rb +1, Cu +1, B +3 and O -2.

## The Raman tensors

A vibration scatters light if it changes the polarisability. The modes are from r²SCAN+rVV10. Third-order perturbation theory in r²SCAN, in our DFT code, gives how a shift of each atom changes the cell's polarisability. It bounds its own error by the change between its k-meshes and by a sum rule.

It returned these slopes of the polarisability in Å², for a shift of each atom along each axis, and 0.264 Å² as the bound on any one's error. They were then made to sum to zero over the atoms, and averaged over the symmetry.

| Atom | Shift | xx | yy | zz | yz | xz | xy |
| --- | --- | --- | --- | --- | --- | --- | --- |
| B1 | x | 0.0556 | -0.8374 | -0.0070 | -0.2656 | -0.2744 | 0.6367 |
| B1 | y | 0.4586 | 1.1891 | -0.7436 | -1.2543 | -0.4799 | -1.1438 |
| B1 | z | -0.2714 | 0.3930 | 0.5759 | 0.4091 | 0.8018 | -0.2875 |
| B2 | x | 0.0556 | -0.8374 | -0.0070 | -0.2656 | 0.2744 | -0.6367 |
| B2 | y | -0.4586 | -1.1891 | 0.7436 | 1.2543 | -0.4799 | -1.1438 |
| B2 | z | 0.2714 | -0.3930 | -0.5759 | -0.4091 | 0.8018 | -0.2875 |
| B3 | x | -0.0556 | 0.8374 | 0.0070 | -0.2656 | -0.2744 | -0.6367 |
| B3 | y | -0.4586 | -1.1891 | 0.7436 | -1.2543 | -0.4799 | 1.1438 |
| B3 | z | -0.2714 | 0.3930 | 0.5759 | -0.4091 | -0.8018 | -0.2875 |
| B4 | x | -0.0556 | 0.8374 | 0.0070 | -0.2656 | 0.2744 | 0.6367 |
| B4 | y | 0.4586 | 1.1891 | -0.7436 | 1.2543 | -0.4799 | 1.1438 |
| B4 | z | 0.2714 | -0.3930 | -0.5759 | 0.4091 | -0.8018 | -0.2875 |
| O1 | x | 0.2980 | 0.0316 | 0.1975 | 0.0321 | -0.8282 | 1.1526 |
| O1 | y | 0.2457 | 1.0422 | -1.4444 | -0.6005 | -0.0927 | -1.0632 |
| O1 | z | -1.4226 | -2.2844 | 0.2472 | 0.3238 | 0.1899 | 0.4837 |
| O2 | x | 0.2980 | 0.0316 | 0.1975 | 0.0321 | 0.8282 | -1.1526 |
| O2 | y | -0.2457 | -1.0422 | 1.4444 | 0.6005 | -0.0927 | -1.0632 |
| O2 | z | 1.4226 | 2.2844 | -0.2472 | -0.3238 | 0.1899 | 0.4837 |
| O3 | x | -0.8495 | -1.0357 | 0.0066 | -0.1385 | 0.1088 | 0.3583 |
| O3 | y | -1.5828 | -2.4659 | -2.0766 | 0.6108 | -0.2324 | 0.0811 |
| O3 | z | -0.5494 | 1.4653 | -1.3040 | 1.1562 | 0.3362 | 0.4461 |
| O4 | x | -0.7343 | 0.4382 | 0.4136 | 0.5791 | 1.0808 | 0.4075 |
| O4 | y | 0.5368 | 1.5434 | 2.5292 | -0.3988 | 0.2182 | -0.1897 |
| O4 | z | 0.7088 | 1.4744 | 1.2065 | 0.6172 | 0.7063 | -0.4421 |
| O5 | x | -0.7343 | 0.4382 | 0.4136 | 0.5791 | -1.0808 | -0.4075 |
| O5 | y | -0.5368 | -1.5434 | -2.5292 | 0.3988 | 0.2182 | -0.1897 |
| O5 | z | -0.7088 | -1.4744 | -1.2065 | -0.6172 | 0.7063 | -0.4421 |
| O6 | x | -0.8495 | -1.0357 | 0.0066 | -0.1385 | -0.1088 | -0.3583 |
| O6 | y | 1.5828 | 2.4659 | 2.0766 | -0.6108 | -0.2324 | 0.0811 |
| O6 | z | 0.5494 | -1.4653 | 1.3040 | -1.1562 | 0.3362 | 0.4461 |
| O7 | x | 0.8495 | 1.0357 | -0.0066 | -0.1385 | 0.1088 | -0.3583 |
| O7 | y | 1.5828 | 2.4659 | 2.0766 | 0.6108 | -0.2324 | -0.0811 |
| O7 | z | -0.5494 | 1.4653 | -1.3040 | -1.1562 | -0.3362 | 0.4461 |
| O8 | x | 0.7343 | -0.4382 | -0.4136 | 0.5791 | 1.0808 | -0.4075 |
| O8 | y | -0.5368 | -1.5434 | -2.5292 | -0.3988 | 0.2182 | 0.1897 |
| O8 | z | 0.7088 | 1.4744 | 1.2065 | -0.6172 | -0.7063 | -0.4421 |
| O9 | x | 0.8495 | 1.0357 | -0.0066 | -0.1385 | -0.1088 | 0.3583 |
| O9 | y | -1.5828 | -2.4659 | -2.0766 | -0.6108 | -0.2324 | -0.0811 |
| O9 | z | 0.5494 | -1.4653 | 1.3040 | 1.1562 | -0.3362 | 0.4461 |
| O10 | x | 0.7343 | -0.4382 | -0.4136 | 0.5791 | -1.0808 | 0.4075 |
| O10 | y | 0.5368 | 1.5434 | 2.5292 | 0.3988 | 0.2182 | 0.1897 |
| O10 | z | -0.7088 | -1.4744 | -1.2065 | 0.6172 | -0.7063 | -0.4421 |
| O11 | x | -0.2980 | -0.0316 | -0.1975 | 0.0321 | -0.8282 | -1.1526 |
| O11 | y | -0.2457 | -1.0422 | 1.4444 | -0.6005 | -0.0927 | 1.0632 |
| O11 | z | -1.4226 | -2.2844 | 0.2472 | -0.3238 | -0.1899 | 0.4837 |
| O12 | x | -0.2980 | -0.0316 | -0.1975 | 0.0321 | 0.8282 | 1.1526 |
| O12 | y | 0.2457 | 1.0422 | -1.4444 | 0.6005 | -0.0927 | 1.0632 |
| O12 | z | 1.4226 | 2.2844 | -0.2472 | 0.3238 | -0.1899 | 0.4837 |
| Cu1 | x | 2.5314 | -0.0351 | -1.4839 | 1.0476 | 0.0000 | 0.0000 |
| Cu1 | y | 0.0000 | 0.0000 | 0.0000 | 0.0000 | 1.0315 | -1.6543 |
| Cu1 | z | 0.0000 | 0.0000 | 0.0000 | 0.0000 | -1.5413 | 0.1981 |
| Cu2 | x | 3.1803 | -1.4252 | -1.7793 | -1.5279 | 0.0000 | 0.0000 |
| Cu2 | y | 0.0000 | 0.0000 | 0.0000 | 0.0000 | -0.0882 | -1.4660 |
| Cu2 | z | 0.0000 | 0.0000 | 0.0000 | 0.0000 | -1.9888 | -0.9252 |
| Cu3 | x | -2.5314 | 0.0351 | 1.4839 | 1.0476 | 0.0000 | 0.0000 |
| Cu3 | y | 0.0000 | 0.0000 | 0.0000 | 0.0000 | 1.0315 | 1.6543 |
| Cu3 | z | 0.0000 | 0.0000 | 0.0000 | 0.0000 | 1.5413 | 0.1981 |
| Cu4 | x | -3.1803 | 1.4252 | 1.7793 | -1.5279 | 0.0000 | 0.0000 |
| Cu4 | y | 0.0000 | 0.0000 | 0.0000 | 0.0000 | -0.0882 | 1.4660 |
| Cu4 | z | 0.0000 | 0.0000 | 0.0000 | 0.0000 | 1.9888 | -0.9252 |
| Cu5 | x | -2.2486 | -0.8879 | -1.8919 | 0.0702 | -0.8097 | 0.8823 |
| Cu5 | y | 2.1147 | 2.3338 | -6.4851 | 0.1476 | 0.1527 | 0.8230 |
| Cu5 | z | -0.5953 | 0.6726 | 1.0241 | -4.6579 | -0.8898 | 0.1259 |
| Cu6 | x | -2.2486 | -0.8879 | -1.8919 | 0.0702 | 0.8097 | -0.8823 |
| Cu6 | y | -2.1147 | -2.3338 | 6.4851 | -0.1476 | 0.1527 | 0.8230 |
| Cu6 | z | 0.5953 | -0.6726 | -1.0241 | 4.6579 | -0.8898 | 0.1259 |
| Cu7 | x | 2.2486 | 0.8879 | 1.8919 | 0.0702 | -0.8097 | -0.8823 |
| Cu7 | y | -2.1147 | -2.3338 | 6.4851 | 0.1476 | 0.1527 | -0.8230 |
| Cu7 | z | -0.5953 | 0.6726 | 1.0241 | 4.6579 | 0.8898 | 0.1259 |
| Cu8 | x | 2.2486 | 0.8879 | 1.8919 | 0.0702 | 0.8097 | 0.8823 |
| Cu8 | y | 2.1147 | 2.3338 | -6.4851 | -0.1476 | 0.1527 | -0.8230 |
| Cu8 | z | 0.5953 | -0.6726 | -1.0241 | -4.6579 | 0.8898 | 0.1259 |
| Rb1 | x | -0.1709 | 0.1417 | 0.0537 | -0.0371 | -0.0640 | 0.6940 |
| Rb1 | y | 1.4341 | -0.4373 | -0.5221 | 0.1778 | -0.0375 | 0.0205 |
| Rb1 | z | -0.6009 | -0.1499 | -0.1555 | -0.4513 | 0.0097 | 0.0375 |
| Rb2 | x | 0.1709 | -0.1417 | -0.0537 | -0.0371 | -0.0640 | -0.6940 |
| Rb2 | y | -1.4341 | 0.4373 | 0.5221 | 0.1778 | -0.0375 | -0.0205 |
| Rb2 | z | -0.6009 | -0.1499 | -0.1555 | 0.4513 | -0.0097 | 0.0375 |
| Rb3 | x | 0.1709 | -0.1417 | -0.0537 | -0.0371 | 0.0640 | 0.6940 |
| Rb3 | y | 1.4341 | -0.4373 | -0.5221 | -0.1778 | -0.0375 | -0.0205 |
| Rb3 | z | 0.6009 | 0.1499 | 0.1555 | -0.4513 | -0.0097 | 0.0375 |
| Rb4 | x | -0.1709 | 0.1417 | 0.0537 | -0.0371 | 0.0640 | -0.6940 |
| Rb4 | y | -1.4341 | 0.4373 | 0.5221 | -0.1778 | -0.0375 | 0.0205 |
| Rb4 | z | 0.6009 | 0.1499 | 0.1555 | 0.4513 | 0.0097 | 0.0375 |

Summing over the atoms with a mode's eigenvector, over the roots of the masses, gives its Raman tensor, in Å²/√amu. A degenerate mode has one for each partner.

| cm⁻¹ | Symmetry | xx | yy | zz | yz | xz | xy |
| --- | --- | --- | --- | --- | --- | --- | --- |
| 26.0 | A | 0.287 | 0.022 | -0.042 | 0.000 | 0.000 | 0.000 |
| 35.9 | A | -0.127 | 0.046 | 0.456 | 0.000 | 0.000 | 0.000 |
| 43.1 | B3 | 0.000 | 0.000 | 0.000 | -0.033 | 0.000 | 0.000 |
| 44.1 | B1 | 0.000 | 0.000 | 0.000 | 0.000 | 0.000 | -0.139 |
| 51.0 | B2 | 0.000 | 0.000 | 0.000 | 0.000 | 0.079 | 0.000 |
| 55.3 | B2 | 0.000 | 0.000 | 0.000 | 0.000 | 0.320 | 0.000 |
| 58.3 | B1 | 0.000 | 0.000 | 0.000 | 0.000 | 0.000 | -0.244 |
| 59.2 | A | -0.305 | -0.009 | 1.090 | 0.000 | 0.000 | 0.000 |
| 60.7 | B3 | 0.000 | 0.000 | 0.000 | 0.002 | 0.000 | 0.000 |
| 62.7 | B2 | 0.000 | 0.000 | 0.000 | 0.000 | 0.085 | 0.000 |
| 65.4 | A | -0.398 | 0.062 | -0.847 | 0.000 | 0.000 | 0.000 |
| 73.4 | B1 | 0.000 | 0.000 | 0.000 | 0.000 | 0.000 | -0.141 |
| 79.2 | B2 | 0.000 | 0.000 | 0.000 | 0.000 | 0.173 | 0.000 |
| 85.4 | A | -0.449 | -0.064 | 0.204 | 0.000 | 0.000 | 0.000 |
| 89.2 | B3 | 0.000 | 0.000 | 0.000 | 0.047 | 0.000 | 0.000 |
| 103.5 | B1 | 0.000 | 0.000 | 0.000 | 0.000 | 0.000 | 0.069 |
| 109.9 | B3 | 0.000 | 0.000 | 0.000 | 0.038 | 0.000 | 0.000 |
| 111.6 | B2 | 0.000 | 0.000 | 0.000 | 0.000 | 0.079 | 0.000 |
| 111.8 | A | -0.052 | 0.216 | 0.635 | 0.000 | 0.000 | 0.000 |
| 117.0 | B1 | 0.000 | 0.000 | 0.000 | 0.000 | 0.000 | 0.256 |
| 120.0 | B3 | 0.000 | 0.000 | 0.000 | -1.160 | 0.000 | 0.000 |
| 120.8 | B2 | 0.000 | 0.000 | 0.000 | 0.000 | 0.074 | 0.000 |
| 121.3 | A | -0.245 | 0.023 | 0.829 | 0.000 | 0.000 | 0.000 |
| 127.7 | B3 | 0.000 | 0.000 | 0.000 | 0.175 | 0.000 | 0.000 |
| 128.3 | B1 | 0.000 | 0.000 | 0.000 | 0.000 | 0.000 | 0.294 |
| 129.2 | A | 0.212 | -0.146 | 0.042 | 0.000 | 0.000 | 0.000 |
| 130.1 | B2 | 0.000 | 0.000 | 0.000 | 0.000 | 0.003 | 0.000 |
| 130.5 | B1 | 0.000 | 0.000 | 0.000 | 0.000 | 0.000 | 0.012 |
| 141.8 | B2 | 0.000 | 0.000 | 0.000 | 0.000 | 0.296 | 0.000 |
| 150.1 | B2 | 0.000 | 0.000 | 0.000 | 0.000 | 0.240 | 0.000 |
| 151.0 | B1 | 0.000 | 0.000 | 0.000 | 0.000 | 0.000 | -0.207 |
| 168.4 | B3 | 0.000 | 0.000 | 0.000 | 0.100 | 0.000 | 0.000 |
| 169.7 | A | -0.213 | -0.037 | 0.153 | 0.000 | 0.000 | 0.000 |
| 170.9 | B1 | 0.000 | 0.000 | 0.000 | 0.000 | 0.000 | -0.090 |
| 186.4 | B2 | 0.000 | 0.000 | 0.000 | 0.000 | 0.434 | 0.000 |
| 189.0 | B1 | 0.000 | 0.000 | 0.000 | 0.000 | 0.000 | 0.373 |
| 191.4 | B2 | 0.000 | 0.000 | 0.000 | 0.000 | -0.100 | 0.000 |
| 205.9 | B3 | 0.000 | 0.000 | 0.000 | -0.151 | 0.000 | 0.000 |
| 215.3 | B1 | 0.000 | 0.000 | 0.000 | 0.000 | 0.000 | -0.137 |
| 224.4 | A | 0.308 | 0.635 | -0.100 | 0.000 | 0.000 | 0.000 |
| 227.3 | B2 | 0.000 | 0.000 | 0.000 | 0.000 | -0.460 | 0.000 |
| 237.8 | A | 0.833 | 0.005 | -0.577 | 0.000 | 0.000 | 0.000 |
| 238.6 | B3 | 0.000 | 0.000 | 0.000 | 0.324 | 0.000 | 0.000 |
| 265.8 | B3 | 0.000 | 0.000 | 0.000 | 0.018 | 0.000 | 0.000 |
| 282.5 | B1 | 0.000 | 0.000 | 0.000 | 0.000 | 0.000 | -0.103 |
| 310.0 | A | 0.182 | 0.049 | 0.897 | 0.000 | 0.000 | 0.000 |
| 334.7 | B3 | 0.000 | 0.000 | 0.000 | -0.480 | 0.000 | 0.000 |
| 373.3 | B3 | 0.000 | 0.000 | 0.000 | -0.459 | 0.000 | 0.000 |
| 389.4 | A | -0.738 | -1.143 | -1.004 | 0.000 | 0.000 | 0.000 |
| 394.4 | B1 | 0.000 | 0.000 | 0.000 | 0.000 | 0.000 | -0.028 |
| 397.6 | B2 | 0.000 | 0.000 | 0.000 | 0.000 | -0.262 | 0.000 |
| 461.5 | B1 | 0.000 | 0.000 | 0.000 | 0.000 | 0.000 | 0.012 |
| 469.2 | B2 | 0.000 | 0.000 | 0.000 | 0.000 | -0.011 | 0.000 |
| 486.5 | B3 | 0.000 | 0.000 | 0.000 | 0.405 | 0.000 | 0.000 |
| 503.2 | B1 | 0.000 | 0.000 | 0.000 | 0.000 | 0.000 | -0.042 |
| 585.6 | A | 0.264 | 0.706 | -0.842 | 0.000 | 0.000 | 0.000 |
| 591.4 | B2 | 0.000 | 0.000 | 0.000 | 0.000 | 0.150 | 0.000 |
| 653.1 | B3 | 0.000 | 0.000 | 0.000 | 0.113 | 0.000 | 0.000 |
| 659.6 | B1 | 0.000 | 0.000 | 0.000 | 0.000 | 0.000 | 0.343 |
| 669.9 | A | -0.223 | 0.389 | 0.178 | 0.000 | 0.000 | 0.000 |
| 679.6 | B3 | 0.000 | 0.000 | 0.000 | -0.445 | 0.000 | 0.000 |
| 683.8 | B2 | 0.000 | 0.000 | 0.000 | 0.000 | 0.188 | 0.000 |
| 687.8 | A | -0.426 | -0.807 | -0.274 | 0.000 | 0.000 | 0.000 |
| 711.8 | A | 0.303 | 1.175 | 0.436 | 0.000 | 0.000 | 0.000 |
| 715.8 | B1 | 0.000 | 0.000 | 0.000 | 0.000 | 0.000 | -0.068 |
| 718.6 | B2 | 0.000 | 0.000 | 0.000 | 0.000 | 0.078 | 0.000 |
| 732.7 | B2 | 0.000 | 0.000 | 0.000 | 0.000 | -0.080 | 0.000 |
| 741.9 | B3 | 0.000 | 0.000 | 0.000 | -0.603 | 0.000 | 0.000 |
| 754.3 | B1 | 0.000 | 0.000 | 0.000 | 0.000 | 0.000 | 0.013 |
| 977.4 | A | 0.311 | -0.249 | 0.961 | 0.000 | 0.000 | 0.000 |
| 982.5 | B3 | 0.000 | 0.000 | 0.000 | 0.245 | 0.000 | 0.000 |
| 985.6 | B2 | 0.000 | 0.000 | 0.000 | 0.000 | 0.135 | 0.000 |
| 991.5 | B1 | 0.000 | 0.000 | 0.000 | 0.000 | 0.000 | 0.538 |
| 1187.3 | B2 | 0.000 | 0.000 | 0.000 | 0.000 | -0.512 | 0.000 |
| 1203.3 | B1 | 0.000 | 0.000 | 0.000 | 0.000 | 0.000 | 0.717 |
| 1204.9 | A | -0.747 | -1.246 | 0.144 | 0.000 | 0.000 | 0.000 |
| 1232.5 | B3 | 0.000 | 0.000 | 0.000 | -0.358 | 0.000 | 0.000 |
| 1323.1 | B1 | 0.000 | 0.000 | 0.000 | 0.000 | 0.000 | 0.643 |
| 1336.4 | B2 | 0.000 | 0.000 | 0.000 | 0.000 | -0.448 | 0.000 |
| 1340.9 | A | -0.046 | 0.579 | -0.352 | 0.000 | 0.000 | 0.000 |
| 1373.8 | B3 | 0.000 | 0.000 | 0.000 | -0.194 | 0.000 | 0.000 |

## The lines of a powder

A powder sees only a tensor's mean a and its anisotropy γ, summed in squares over any partners. The activity, here for each primitive cell, is 45a² + 7γ², and the depolarisation ratio is 3γ²/(45a² + 4γ²), which is 0.75 unless the mode keeps the whole symmetry. For the strongest line, at 59 cm⁻¹ (A), a² = 0.0669 and γ² = 1.6214 Å⁴/amu, so 45a² + 7γ² = 14.36. A line's area is the activity times (ν₀ − ν)⁴ (n + 1)/ν, where ν₀ is the laser's 18,797 cm⁻¹ and n is the mode's occupation, here 3.044 at 300 K. These modes include polar ones. Light that is sent straight back makes a wave along its own path, whose field mixes those modes and moves some of their scattering to other frequencies. So the waves were found for 300 directions, and each one's scattering was shared among the modes that it is made of, with a weight of 1/(1 + (Δ/15 cm⁻¹)⁴) for its distance Δ from each. That usually lowers a polar line's activity, and mixing can raise it. The depolarisation ratios are those of the plain tensors. For this line the activity that is seen becomes 14.36. As the share of the light that is sent straight back, this line's is 158 × 10⁻⁹ per cm and steradian.

| cm⁻¹ | Symmetry | a² | γ² | Activity (Å⁴/amu) | Activity seen | Depolarisation | Area (strongest = 100) | Kinetic energy and motion |
| --- | --- | --- | --- | --- | --- | --- | --- | --- |
| 26.0 | A | 0.0079 | 0.0914 | 0.994 | 0.994 | 0.38 | 33.6 | Rb 48%, Cu 40% |
| 35.9 | A | 0.0156 | 0.269 | 2.58 | 2.58 | 0.45 | 46.7 | Rb 39%, Cu 39%, O 21% |
| 43.1 | B3 | 0 | 0.0033 | 0.0231 | 0.0287 | 0.75 | 0.4 | Rb 67%, O 20% |
| 44.1 | B1 | 0 | 0.0581 | 0.407 | 0.404 | 0.75 | 4.9 | Rb 79% |
| 51.0 | B2 | 0 | 0.0185 | 0.130 | 0.170 | 0.75 | 1.6 | Cu 57%, Rb 24%, O 19% |
| 55.3 | B2 | 0 | 0.307 | 2.15 | 2.14 | 0.75 | 16.9 | Cu 55%, O 25%, Rb 18% |
| 58.3 | B1 | 0 | 0.179 | 1.25 | 1.23 | 0.75 | 8.8 | Cu 54%, O 40% |
| 59.2 | A | 0.0669 | 1.62 | 14.4 | 14.4 | 0.51 | 100.0 | Rb 43%, Cu 36%, O 18% |
| 60.7 | B3 | 0 | 0 | 0.0001 | 0.0302 | 0.75 | 0.2 | Rb 88% |
| 62.7 | B2 | 0 | 0.0216 | 0.151 | 0.148 | 0.75 | 0.9 | Rb 68%, Cu 18% |
| 65.4 | A | 0.156 | 0.620 | 11.3 | 11.3 | 0.20 | 65.6 | Rb 42%, Cu 39%, O 16% |
| 73.4 | B1 | 0 | 0.0593 | 0.415 | 0.358 | 0.75 | 1.7 | Rb 42%, Cu 38%, O 18% |
| 79.2 | B2 | 0 | 0.0897 | 0.628 | 0.627 | 0.75 | 2.5 | Cu 68%, Rb 18% |
| 85.4 | A | 0.0106 | 0.324 | 2.74 | 2.74 | 0.55 | 9.7 | Cu 54%, Rb 32% |
| 89.2 | B3 | 0 | 0.0066 | 0.0464 | 0.0749 | 0.75 | 0.2 | Cu 47%, Rb 31%, O 22% |
| 103.5 | B1 | 0 | 0.0144 | 0.101 | 0.162 | 0.75 | 0.4 | Rb 69%, Cu 24% |
| 109.9 | B3 | 0 | 0.0044 | 0.0307 | 0.0663 | 0.75 | 0.1 | Cu 78%, Rb 19% |
| 111.6 | B2 | 0 | 0.0188 | 0.131 | 0.151 | 0.75 | 0.3 | Cu 52%, Rb 45% |
| 111.8 | A | 0.0708 | 0.359 | 5.70 | 5.70 | 0.23 | 12.4 | Cu 74%, Rb 25% |
| 117.0 | B1 | 0 | 0.197 | 1.38 | 1.41 | 0.75 | 2.8 | Cu 57%, O 36% |
| 120.0 | B3 | 0 | 4.04 | 28.3 | 27.8 | 0.75 | 53.2 | Cu 96% |
| 120.8 | B2 | 0 | 0.0164 | 0.115 | 0.117 | 0.75 | 0.2 | Cu 38%, O 37%, Rb 22% |
| 121.3 | A | 0.0409 | 0.938 | 8.41 | 8.41 | 0.50 | 15.8 | Cu 76%, Rb 21% |
| 127.7 | B3 | 0 | 0.0919 | 0.643 | 0.977 | 0.75 | 1.7 | Cu 63%, Rb 35% |
| 128.3 | B1 | 0 | 0.259 | 1.81 | 1.68 | 0.75 | 2.9 | Cu 78%, Rb 19% |
| 129.2 | A | 0.0013 | 0.0962 | 0.732 | 0.732 | 0.65 | 1.2 | Cu 66%, Rb 32% |
| 130.1 | B2 | 0 | 0 | 0.0002 | 0.288 | 0.75 | 0.5 | Cu 50%, Rb 39% |
| 130.5 | B1 | 0 | 0.0004 | 0.0029 | 0.0319 | 0.75 | 0.1 | Cu 62%, O 29% |
| 141.8 | B2 | 0 | 0.263 | 1.84 | 1.61 | 0.75 | 2.3 | O 49%, Cu 41% |
| 150.1 | B2 | 0 | 0.173 | 1.21 | 1.19 | 0.75 | 1.5 | Cu 70%, Rb 18% |
| 151.0 | B1 | 0 | 0.129 | 0.903 | 1.01 | 0.75 | 1.3 | Cu 51%, Rb 30%, O 16% |
| 168.4 | B3 | 0 | 0.0299 | 0.209 | 0.200 | 0.75 | 0.2 | O 64%, Cu 21%; turns BO₃ groups |
| 169.7 | A | 0.0010 | 0.101 | 0.752 | 0.752 | 0.67 | 0.8 | O 69%; shifts BO₃ groups |
| 170.9 | B1 | 0 | 0.0244 | 0.171 | 0.202 | 0.75 | 0.2 | Cu 71%, O 21% |
| 186.4 | B2 | 0 | 0.566 | 3.96 | 3.99 | 0.75 | 3.6 | O 76% |
| 189.0 | B1 | 0 | 0.418 | 2.92 | 2.91 | 0.75 | 2.6 | O 72%; shifts BO₃ groups |
| 191.4 | B2 | 0 | 0.0302 | 0.212 | 0.154 | 0.75 | 0.1 | Cu 57%, O 32% |
| 205.9 | B3 | 0 | 0.0682 | 0.477 | 0.962 | 0.75 | 0.7 | O 61%, Cu 25% |
| 215.3 | B1 | 0 | 0.0566 | 0.396 | 0.394 | 0.75 | 0.3 | O 84%; turns BO₃ groups |
| 224.4 | A | 0.0789 | 0.407 | 6.40 | 6.40 | 0.24 | 4.3 | O 84%; turns BO₃ groups |
| 227.3 | B2 | 0 | 0.635 | 4.44 | 4.28 | 0.75 | 2.8 | O 85%; turns BO₃ groups |
| 237.8 | A | 0.0075 | 1.51 | 10.9 | 10.9 | 0.71 | 6.6 | O 79%; turns BO₃ groups |
| 238.6 | B3 | 0 | 0.316 | 2.21 | 1.61 | 0.75 | 1.0 | O 74%, Cu 16% |
| 265.8 | B3 | 0 | 0.0010 | 0.0069 | 0.0054 | 0.75 | 0.0 | Cu 61%, O 38% |
| 282.5 | B1 | 0 | 0.0317 | 0.222 | 0.227 | 0.75 | 0.1 | Cu 80%, O 18% |
| 310.0 | A | 0.141 | 0.625 | 10.7 | 10.7 | 0.21 | 4.3 | O 79%, B 18%; shifts BO₃ groups |
| 334.7 | B3 | 0 | 0.692 | 4.84 | 4.80 | 0.75 | 1.7 | O 73%, B 19%; shifts BO₃ groups |
| 373.3 | B3 | 0 | 0.631 | 4.42 | 4.46 | 0.75 | 1.4 | O 80% |
| 389.4 | A | 0.925 | 0.127 | 42.5 | 42.5 | 0.01 | 12.3 | O 89% |
| 394.4 | B1 | 0 | 0.0023 | 0.0163 | 0.239 | 0.75 | 0.1 | O 60%, Cu 29% |
| 397.6 | B2 | 0 | 0.205 | 1.44 | 1.19 | 0.75 | 0.3 | O 54%, Cu 35% |
| 461.5 | B1 | 0 | 0.0004 | 0.0030 | 0.0036 | 0.75 | 0.0 | O 51%, Cu 34%, B 15% |
| 469.2 | B2 | 0 | 0.0004 | 0.0026 | 0.0086 | 0.75 | 0.0 | O 59%, Cu 34% |
| 486.5 | B3 | 0 | 0.493 | 3.45 | 3.46 | 0.75 | 0.7 | O 87%; stretches Cu–O |
| 503.2 | B1 | 0 | 0.0052 | 0.0367 | 0.0320 | 0.75 | 0.0 | O 85%; turns BO₃ groups, stretching Cu–O |
| 585.6 | A | 0.0018 | 1.91 | 13.4 | 13.4 | 0.74 | 2.2 | O 57%, Cu 35%; stretches Cu–O |
| 591.4 | B2 | 0 | 0.0673 | 0.471 | 0.476 | 0.75 | 0.1 | O 57%, Cu 34%; stretches Cu–O |
| 653.1 | B3 | 0 | 0.0384 | 0.269 | 0.324 | 0.75 | 0.0 | B 59%, O 41%; bends BO₃ groups |
| 659.6 | B1 | 0 | 0.353 | 2.47 | 2.51 | 0.75 | 0.4 | B 78%, O 21%; bends BO₃ groups |
| 669.9 | A | 0.0131 | 0.290 | 2.62 | 2.62 | 0.50 | 0.4 | O 66%, B 33%; bends BO₃ groups |
| 679.6 | B3 | 0 | 0.594 | 4.16 | 4.05 | 0.75 | 0.6 | O 69%, B 31%; bends BO₃ groups |
| 683.8 | B2 | 0 | 0.105 | 0.738 | 0.725 | 0.75 | 0.1 | B 71%, O 28%; bends BO₃ groups |
| 687.8 | A | 0.252 | 0.226 | 12.9 | 12.9 | 0.06 | 1.7 | O 61%, B 39%; bends BO₃ groups |
| 711.8 | A | 0.407 | 0.663 | 23.0 | 23.0 | 0.09 | 3.0 | O 75%, B 25%; bends BO₃ groups |
| 715.8 | B1 | 0 | 0.0138 | 0.0969 | 0.106 | 0.75 | 0.0 | O 76%; bends BO₃ groups |
| 718.6 | B2 | 0 | 0.0184 | 0.129 | 0.128 | 0.75 | 0.0 | O 79%; bends BO₃ groups |
| 732.7 | B2 | 0 | 0.0190 | 0.133 | 0.117 | 0.75 | 0.0 | O 80%; bends BO₃ groups |
| 741.9 | B3 | 0 | 1.09 | 7.63 | 7.69 | 0.75 | 0.9 | O 85%; bends BO₃ groups |
| 754.3 | B1 | 0 | 0.0005 | 0.0033 | 0.0233 | 0.75 | 0.0 | O 82%; bends BO₃ groups |
| 977.4 | A | 0.116 | 1.10 | 12.9 | 12.9 | 0.34 | 1.1 | O 98%; stretches B–O symmetrically |
| 982.5 | B3 | 0 | 0.180 | 1.26 | 1.26 | 0.75 | 0.1 | O 97%; stretches B–O symmetrically |
| 985.6 | B2 | 0 | 0.0546 | 0.382 | 0.420 | 0.75 | 0.0 | O 96%; stretches B–O symmetrically |
| 991.5 | B1 | 0 | 0.870 | 6.09 | 6.14 | 0.75 | 0.5 | O 95%; stretches B–O symmetrically |
| 1187.3 | B2 | 0 | 0.787 | 5.51 | 2.26 | 0.75 | 0.2 | B 68%, O 32%; stretches B–O out of phase |
| 1203.3 | B1 | 0 | 1.54 | 10.8 | 7.69 | 0.75 | 0.5 | B 68%, O 32%; stretches B–O out of phase |
| 1204.9 | A | 0.380 | 1.49 | 27.5 | 27.5 | 0.19 | 1.8 | B 69%, O 31%; stretches B–O out of phase |
| 1232.5 | B3 | 0 | 0.385 | 2.69 | 3.78 | 0.75 | 0.2 | B 68%, O 32%; stretches B–O out of phase |
| 1323.1 | B1 | 0 | 1.24 | 8.69 | 3.03 | 0.75 | 0.2 | B 72%, O 28%; stretches B–O out of phase |
| 1336.4 | B2 | 0 | 0.602 | 4.21 | 1.75 | 0.75 | 0.1 | B 72%, O 28%; stretches B–O out of phase |
| 1340.9 | A | 0.0037 | 0.676 | 4.90 | 4.90 | 0.71 | 0.3 | B 72%, O 28%; stretches B–O out of phase |
| 1373.8 | B3 | 0 | 0.112 | 0.787 | 1.32 | 0.75 | 0.1 | B 71%, O 29%; stretches B–O out of phase |

The Raman tensors are static ones, which hold for a laser well below the crystal's electronic transitions. On its k-mesh, r²SCAN+rVV10 gives 1.85 eV for both the gap and the smallest direct gap. The r²SCAN run for the field gives a gap of 1.91 eV on its own mesh. HSE06 gives 3.04 eV, on the mesh of its run in a field. The laser's 2.33 eV lies within the range of these gaps, so the light may be absorbed, and the scattering may be resonant or nearly so.

These gaps are only a guide to where absorption starts, since semilocal functionals tend to make gaps too small, a k-mesh can miss the band edges, and excitons are left out. The modes' frequencies and symmetries don't depend on the laser, but the strengths are those of scattering far from resonance, and a spectrum measured with this laser may have different ones.

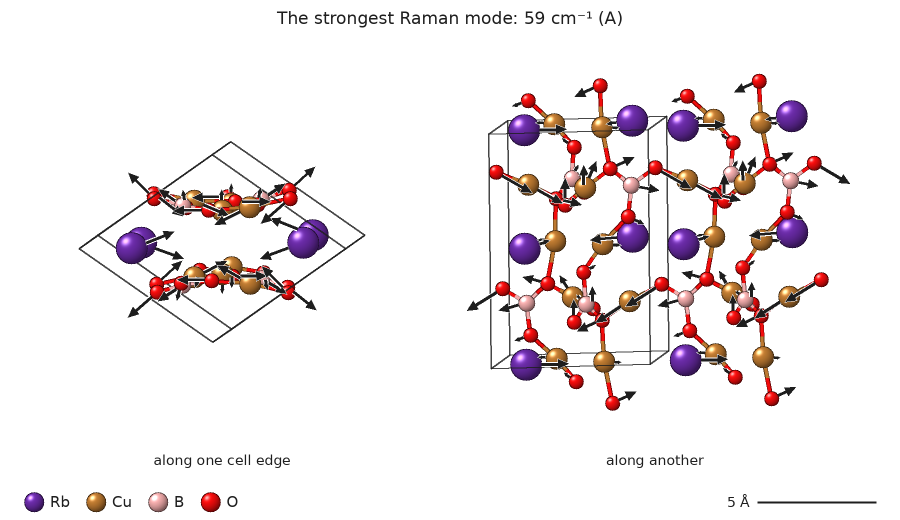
The strongest Raman mode of polymorph S3 of RbCu2BO3, at 59 cm⁻¹ (A). Its kinetic energy and motion: Rb 43%, Cu 36%, O 18%. The arrows give the atoms' displacements, much enlarged and seen along two edges of the cell. Those under 15% of the largest are left out.

With each line a Lorentzian of 6 cm⁻¹, an assumed width, the spectrum's peaks are as follows, in % of the tallest.

| cm⁻¹ | Height |
| --- | --- |
| 26 | 30.4 |
| 36 | 41.1 |
| 59 | 100.0 |
| 65 | 70.4 |
| 85 | 11.2 |
| 120 | 55.2 |
| 142 | 3.8 |
| 150 | 3.4 |
| 170 | 1.5 |
| 187 | 4.5 |
| 206 | 1.1 |
| 225 | 5.0 |
| 238 | 6.3 |
| 282 | 0.2 |
| 310 | 3.4 |
| 335 | 1.5 |
| 374 | 1.4 |
| 389 | 9.6 |
| 486 | 0.6 |
| 586 | 1.7 |
| 660 | 0.4 |
| 670 | 0.4 |
| 680 | 0.7 |
| 688 | 1.5 |
| 712 | 2.3 |
| 742 | 0.8 |
| 978 | 0.9 |
| 992 | 0.5 |
| 1188 | 0.2 |
| 1204 | 1.7 |
| 1232 | 0.2 |
| 1323 | 0.2 |
| 1341 | 0.2 |

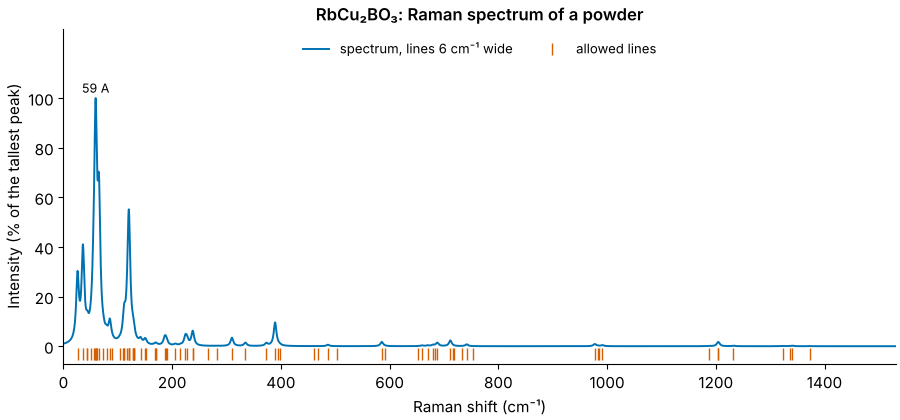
The Stokes Raman spectrum of a powder of polymorph S3 of RbCu2BO3, for a laser at 532 nm and 300 K, with resonance left out, with an assumed width of 6 cm⁻¹. The ticks mark every real line that symmetry allows.

## Error bars

The program's bound of 0.264 Å² is 4% of the largest slope, 6.49 Å². An area goes as a slope's square, so the strongest lines' areas are within about 9%, and weak lines' less well.

The error bars are numerical, and rounded up. They leave out the functional's own error, which is usually the larger, and all effects of temperature.

```
Our DFT code, r²SCAN, the Raman tensors by third-order perturbation theory: 28 atoms (C222_1 at rest), 4×4×3 k-points, 500 eV, 3.3 min on one NVIDIA H100 GPU
```

## Limits

The polarisability is the static one. Widths are assumed, and overtones and longitudinal lines are left out.
